# Elastic constants: BaTi4Ge8, polymorph S1 (part 2 of 2)

Calculated with VASP (r²SCAN+rVV10).

BaTi4Ge8 is treated as an alloy, with no charges.

## Elastic constants of BaTi4Ge8, polymorph S1

The last point's cell, positions and forces are:

```
  volume of cell :      470.60
      direct lattice vectors                 reciprocal lattice vectors
     0.000000000 -3.597273000 -0.000000000     0.000415212 -0.277988354  0.027680787
     7.242454800 -0.000000000 -0.108636800     0.138105805 -0.000000000  0.002071587
    -0.271007000  1.798636500 18.067135200     0.000830423 -0.000000000  0.055361574

 POSITION                                       TOTAL-FORCE (eV/Angst)
 -----------------------------------------------------------------------------------
      3.60722     -1.79864      5.04876        -0.001099      0.000000      0.000066
      5.13228      0.00000     16.02342         0.001596     -0.000000     -0.000043
      3.39667     -1.79864     14.12184         0.001662     -0.000000     -0.000224
      5.39930      0.00000      0.87675        -0.001195      0.000000      0.000341
     -0.02879     -1.79864      5.04518        -0.000873     -0.000000     -0.000472
      1.54047      0.00000     16.05065         0.000412      0.000000      0.000383
      7.00236     -1.79864     13.85691         0.002285      0.000000      0.000223
      1.76636     -0.00000      0.93518        -0.001126      0.000000      0.000611
      5.43750      0.00000      5.80309        -0.000283     -0.000000      0.000022
      3.34533     -1.79864     16.62667        -0.000185      0.000000     -0.000111
      4.78735     -1.79864     11.71976         0.000402     -0.000000     -0.000285
      5.86540     -1.79864      7.46878        -0.000394      0.000000      0.000069
      5.16570      0.00000     13.41170         0.000272     -0.000000     -0.000286
      3.57641     -1.79864      0.29206         0.000098      0.000000      0.000220
      3.58490     -0.00000      3.01246        -0.000299      0.000000      0.000223
      5.39568     -1.79864      2.94949        -0.000472      0.000000      0.000096
      1.75099      0.00000      5.91559         0.000285     -0.000000     -0.000024
      6.97495     -1.79864     16.41213         0.000328     -0.000000     -0.000367
      2.13363     -1.79864     11.74802        -0.000119     -0.000000     -0.000518
      1.17584     -1.79864      7.55873         0.000103     -0.000000     -0.000053
      1.60162      0.00000     13.42332        -0.000289     -0.000000     -0.000163
      7.20616     -1.79864      0.13838        -0.000024     -0.000000      0.000105
     -0.03046      0.00000      3.02909        -0.000310     -0.000000     -0.000159
      1.77656     -1.79864      3.01564        -0.000228      0.000000      0.000192
      3.52749      0.00000      8.93461         0.000162      0.000000      0.000114
      7.07582      0.00000     10.23747        -0.000707      0.000000      0.000039
 -----------------------------------------------------------------------------------
    total drift:                               -0.065102      0.001361      0.000636
```

Strain 3 is ε₃ = 2%, ε₆ = 3%.

```
point 1
DAV:  22    -0.401679946088E+03   -0.10733E-06   -0.12177E-06 27464   0.102E-02
   1 F= -.40167995E+03 E0= -.40167995E+03  d E =0.000000E+00
  in kB     -14.41676   -15.17089   -43.61121   -27.12527    -0.00000    -0.00000
  largest force 218.5 meV/Å
point 2
DAV:  16    -0.401714135904E+03   -0.12392E-05   -0.12468E-05 50552   0.265E-02
   1 F= -.40171414E+03 E0= -.40171414E+03  d E =0.000000E+00
  in kB     -13.57540   -13.26018   -33.61835   -26.42018     0.00000     0.00000
  largest force 42.8 meV/Å
point 3
DAV:  12    -0.401714210092E+03   -0.71916E-06   -0.70353E-06 37240   0.287E-02
   1 F= -.40171421E+03 E0= -.40171421E+03  d E =0.000000E+00
  in kB     -13.13000   -13.60303   -33.33548   -26.28552     0.00000     0.00000
  largest force 56.7 meV/Å
point 4
DAV:  11    -0.401714888160E+03    0.14930E-07   -0.28108E-06 29688   0.192E-02
   1 F= -.40171489E+03 E0= -.40171489E+03  d E =0.000000E+00
  in kB     -13.28618   -13.18589   -33.46976   -26.36944     0.00000     0.00000
  largest force 9.2 meV/Å
point 5
DAV:  14    -0.401714901610E+03   -0.29468E-07   -0.35397E-07 23128   0.727E-03
   1 F= -.40171490E+03 E0= -.40171490E+03  d E =0.000000E+00
  in kB     -13.35587   -13.35753   -33.59677   -26.36737     0.00000     0.00000
  largest force 8.2 meV/Å
point 6
DAV:  14    -0.401714904525E+03   -0.15600E-07   -0.25186E-07 22264   0.516E-03
   1 F= -.40171490E+03 E0= -.40171490E+03  d E =0.000000E+00
  in kB     -13.36080   -13.34694   -33.55655   -26.36623     0.00000     0.00000
  largest force 6.0 meV/Å
point 7
DAV:  14    -0.401714906685E+03   -0.45286E-07   -0.28399E-07 22072   0.618E-03
   1 F= -.40171491E+03 E0= -.40171491E+03  d E =0.000000E+00
  in kB     -13.35450   -13.32556   -33.50202   -26.36261     0.00000     0.00000
  largest force 1.9 meV/Å
point 8
DAV:  14    -0.401714906828E+03   -0.12369E-09   -0.79842E-08 21928   0.271E-03
   1 F= -.40171491E+03 E0= -.40171491E+03  d E =0.000000E+00
  in kB     -13.36840   -13.33928   -33.51787   -26.36257     0.00000     0.00000
  largest force 2.2 meV/Å
```

The last point's cell, positions and forces are:

```
  volume of cell :      489.81
      direct lattice vectors                 reciprocal lattice vectors
    -0.055060300 -3.670686700  0.000000005     0.004087348 -0.272489900  0.027131921
     7.242454800  0.108636800 -0.000000010     0.138105805 -0.002071587 -0.000000000
     0.027530175  1.835343375 18.428477897     0.000000000  0.000000000  0.054263841

 POSITION                                       TOTAL-FORCE (eV/Angst)
 -----------------------------------------------------------------------------------
      3.59370     -1.78102      5.14566        -0.000000     -0.000000     -0.000814
      5.41911      0.08307     16.42981         0.000834     -0.000055      0.001993
      3.59370     -1.78102     14.49245         0.000000      0.000000      0.000824
      5.43887      0.08013      0.97731         0.001061     -0.000175     -0.000140
     -0.02753     -1.83534      5.11286        -0.000000     -0.000000     -0.000793
      1.82335      0.02556     16.42981        -0.000834      0.000055      0.001993
     -0.02753     -1.83534     14.28962        -0.000000     -0.000000     -0.001328
      1.80358      0.02851      0.97731        -0.001061      0.000175     -0.000140
      5.46263      0.09405      6.00232         0.000121     -0.000137     -0.000029
      3.59370     -1.78102     17.02268         0.000000      0.000000      0.000173
      4.93235     -1.74814     12.09581        -0.000351     -0.000102     -0.000335
      5.93294     -1.74733      7.66245        -0.000014      0.000032      0.000058
      5.40366      0.07958     13.78768        -0.000059      0.000116     -0.000123
      3.59370     -1.78102      0.33563        -0.000000     -0.000000     -0.000023
      3.62123      0.05432      3.10002        -0.000000     -0.000000     -0.000162
      5.40422     -1.75341      3.07064         0.000219     -0.000059      0.000216
      1.77982      0.01459      6.00232        -0.000121      0.000137     -0.000029
     -0.02753     -1.83534     16.86420        -0.000000     -0.000000     -0.000295
      2.25504     -1.81391     12.09581         0.000351      0.000102     -0.000335
      1.25445     -1.81472      7.66245         0.000014     -0.000032      0.000058
      1.83879      0.02905     13.78768         0.000059     -0.000116     -0.000123
     -0.02753     -1.83534      0.23709        -0.000000     -0.000000     -0.000686
      0.00000      0.00000      3.07684        -0.000000     -0.000000     -0.000166
      1.78318     -1.80864      3.07064        -0.000219      0.000059      0.000216
      3.62123      0.05432      9.14128         0.000000      0.000000      0.000514
      0.00000      0.00000     10.60983        -0.000000     -0.000000     -0.000529
 -----------------------------------------------------------------------------------
    total drift:                                0.000247     -0.000334      0.029349
```

Strain 3 reversed is ε₃ = −2%, ε₆ = −3%.

```
point 1
DAV:  19    -0.401669310238E+03   -0.52241E-06   -0.71901E-06 41768   0.291E-02
   1 F= -.40166931E+03 E0= -.40166931E+03  d E =0.000000E+00
  in kB       5.21908     6.78009    35.70631    28.85331     0.00000    -0.00000
  largest force 237.1 meV/Å
point 2
DAV:  16    -0.401703992462E+03   -0.24428E-06   -0.51942E-06 35416   0.247E-02
   1 F= -.40170399E+03 E0= -.40170399E+03  d E =0.000000E+00
  in kB       4.19694     5.08127    24.57014    28.43936     0.00000    -0.00000
  largest force 36.4 meV/Å
point 3
DAV:  10    -0.401704539337E+03    0.11054E-05   -0.10567E-05 36832   0.377E-02
   1 F= -.40170454E+03 E0= -.40170454E+03  d E =0.000000E+00
  in kB       4.73804     5.86563    24.91903    28.43737     0.00000    -0.00000
  largest force 6.7 meV/Å
point 4
DAV:  19    -0.401704538631E+03    0.75453E-06   -0.79741E-06 37816   0.323E-02
   1 F= -.40170454E+03 E0= -.40170454E+03  d E =0.000000E+00
  in kB       4.50946     5.60176    24.71399    28.44212     0.00000    -0.00000
  largest force 6.7 meV/Å
point 5
DAV:   6    -0.401704560735E+03   -0.25932E-07   -0.11454E-05 44512   0.330E-02
   1 F= -.40170456E+03 E0= -.40170456E+03  d E =0.000000E+00
  in kB       4.39544     5.50756    24.61889    28.42236     0.00000    -0.00000
  largest force 9.7 meV/Å
point 6
DAV:  14    -0.401704555696E+03   -0.25437E-07   -0.20513E-07 25352   0.610E-03
   1 F= -.40170456E+03 E0= -.40170456E+03  d E =0.000000E+00
  in kB       4.34745     5.47002    24.50450    28.42712     0.00000    -0.00000
  largest force 6.6 meV/Å
point 7
DAV:  14    -0.401704560785E+03   -0.38723E-07   -0.20540E-07 23936   0.549E-03
   1 F= -.40170456E+03 E0= -.40170456E+03  d E =0.000000E+00
  in kB       4.34183     5.47585    24.53579    28.42906     0.00000    -0.00000
  largest force 6.0 meV/Å
point 8
DAV:  20    -0.401704558955E+03   -0.83604E-06   -0.57066E-06 32072   0.190E-02
   1 F= -.40170456E+03 E0= -.40170456E+03  d E =0.000000E+00
  in kB       4.23984     5.36015    24.42857    28.43197     0.00000    -0.00000
  largest force 5.1 meV/Å
point 9
DAV:  20    -0.401704558951E+03   -0.83641E-06   -0.57066E-06 32072   0.190E-02
   1 F= -.40170456E+03 E0= -.40170456E+03  d E =0.000000E+00
  in kB       4.23984     5.36015    24.42856    28.43197     0.00000    -0.00000
  largest force 5.1 meV/Å
point 10
DAV:  14    -0.401704565863E+03   -0.36242E-07   -0.20172E-07 25712   0.546E-03
   1 F= -.40170457E+03 E0= -.40170457E+03  d E =0.000000E+00
  in kB       4.34149     5.48034    24.59597    28.42175     0.00000    -0.00000
  largest force 3.9 meV/Å
point 11
DAV:  14    -0.401704565603E+03   -0.24120E-07   -0.22734E-07 24392   0.563E-03
   1 F= -.40170457E+03 E0= -.40170457E+03  d E =0.000000E+00
  in kB       4.35266     5.49321    24.60830    28.42443     0.00000    -0.00000
  largest force 1.5 meV/Å
point 12
DAV:  14    -0.401704565579E+03    0.90586E-08   -0.51444E-08 22976   0.236E-03
   1 F= -.40170457E+03 E0= -.40170457E+03  d E =0.000000E+00
  in kB       4.35231     5.49247    24.60957    28.42451     0.00000    -0.00000
  largest force 1.6 meV/Å
```

The last point's cell, positions and forces are:

```
  volume of cell :      470.60
      direct lattice vectors                 reciprocal lattice vectors
     0.055060300 -3.670686700  0.000000005    -0.004087348 -0.272489900  0.028239346
     7.242454800 -0.108636800  0.000000010     0.138105805  0.002071587  0.000000000
    -0.027530175  1.835343375 17.705792497    -0.000000000  0.000000000  0.056478692

 POSITION                                       TOTAL-FORCE (eV/Angst)
 -----------------------------------------------------------------------------------
      3.64876     -1.88966      5.03850        -0.000000      0.000000      0.000388
      5.41583     -0.08214     15.77222         0.000318      0.000057     -0.001195
      3.64876     -1.88966     13.86724         0.000000     -0.000000     -0.001395
      5.43717     -0.07945      0.93463         0.000075      0.000114      0.000248
      0.02753     -1.83534      4.95912        -0.000000      0.000000      0.000969
      1.82662     -0.02649     15.77222        -0.000318     -0.000057     -0.001195
      0.02753     -1.83534     13.64479        -0.000000      0.000000      0.001585
      1.80529     -0.02919      0.93463        -0.000075     -0.000114      0.000248
      5.46692     -0.09375      5.80876        -0.000207     -0.000029      0.000295
      3.64876     -1.88966     16.35611         0.000000     -0.000000     -0.000441
      5.00316     -1.92381     11.52928        -0.000046     -0.000000     -0.000656
      5.98180     -1.92469      7.43092        -0.000057     -0.000057      0.000412
      5.40670     -0.08054     13.17362         0.000486      0.000030     -0.000355
      3.64876     -1.88966      0.35546         0.000000     -0.000000     -0.000338
      3.62123     -0.05432      3.02406        -0.000000      0.000000      0.000419
      5.45616     -1.91655      2.98695        -0.000135      0.000022      0.000344
      1.77554     -0.01489      5.80876         0.000207      0.000029      0.000295
      0.02753     -1.83534     16.18226        -0.000000      0.000000      0.000399
      2.29436     -1.85551     11.52928         0.000046      0.000000     -0.000656
      1.31572     -1.85464      7.43092         0.000057      0.000057      0.000412
      1.83575     -0.02809     13.17362        -0.000486     -0.000030     -0.000355
      0.02753     -1.83534      0.24375        -0.000000      0.000000      0.000332
     -0.00000      0.00000      2.97806        -0.000000      0.000000      0.000209
      1.84135     -1.86277      2.98695         0.000135     -0.000022      0.000344
      3.62123     -0.05432      8.84285        -0.000000      0.000000      0.000373
     -0.00000      0.00000     10.10817         0.000000     -0.000000     -0.000688
 -----------------------------------------------------------------------------------
    total drift:                               -0.000394      0.000118      0.007185
```

### From the stresses to their changes

With a finite basis, VASP's normal stresses carry an offset, which its energies don't, and which falls as one over the volume. It can be read from any strain that changes the volume, provided that both its cells settled and stayed in the same state. Between the two signs, Simpson's rule gives the work per volume as (σ₊ + 4σ₀ + σ₋)·ε/3, and the excess of that over the rise in energy per volume, divided by the change in relative volume, is the offset.

| strain | work (MPa) | rise in energy (MPa) | change in relative volume | offset (GPa) |
| --- | --- | --- | --- | --- |
| 1 | 23.50 | -2.59 | 0.040 | 0.652 |
| 2 | 25.45 | -0.48 | 0.040 | 0.648 |
| 3 | 22.67 | -3.45 | 0.040 | 0.653 |

Their median, 0.652 GPa, times the unstrained volume over the cell's own, is taken off every normal stress from here on. The values span 0.005 GPa. That leaves the unstrained cell with a stress of 0.079 0.067 0.053 0.000 0.000 0.000 GPa.

Strain 1. Less the offset, the relaxed stress is 3.194 1.194 0.622 1.021 0.000 0.000 GPa, and the opposite strain's -3.567 -1.531 -1.093 -1.241 0.000 0.000. Half their difference is 3.380 1.362 0.858 1.131 0.000 0.000 GPa. From the first points, with the atoms clamped, it is 3.589 1.352 0.989 2.120 0.000 0.000 GPa. The atoms relaxed away from where the strain put them. Taking half the difference between the two signs, the root mean square and the largest shift of each element are, in mÅ: Ti 47.2 and 72.8; Ge 53.6 and 98.1; Ba 112.3 and 134.8.

Strain 2. Less the offset, the relaxed stress is 1.247 3.714 0.857 0.000 1.284 0.000 GPa, and the opposite strain's -1.503 -4.046 -1.038 0.000 -1.305 0.000. Half their difference is 1.375 3.880 0.947 0.000 1.295 0.000 GPa. From the first points, with the atoms clamped, it is 1.377 4.112 1.131 0.000 1.889 0.000 GPa. The atoms relaxed away from where the strain put them. Taking half the difference between the two signs, the root mean square and the largest shift of each element are, in mÅ: Ti 40.3 and 63.1; Ge 35.9 and 69.3; Ba 31.7 and 42.9.

Strain 3. Less the offset, the relaxed stress is 0.697 0.694 2.712 0.000 0.000 2.636 GPa, and the opposite strain's -1.101 -1.215 -3.127 0.000 0.000 -2.842. Half their difference is 0.899 0.955 2.919 0.000 0.000 2.739 GPa. From the first points, with the atoms clamped, it is 0.995 1.111 3.979 0.000 0.000 2.799 GPa. The atoms relaxed away from where the strain put them. Taking half the difference between the two signs, the root mean square and the largest shift of each element are, in mÅ: Ti 26.8 and 48.3; Ge 28.8 and 49.6; Ba 37.8 and 43.7.

### Checks

The energies give a second estimate of each strain's stiffness, ε·Cε/|ε|², which owes nothing to the stresses. It can be much noisier, since the number of plane waves changes in steps with the cell, and so is only a check against gross errors. The sag is the work done on a cell, by the trapezoid rule, less its rise in energy, as a mean over the two signs. It is near zero if the response is linear, and large if the atoms or electrons fell into another state.

| strain | stiffness from the stresses (GPa) | from the energies (GPa) | mean sag (meV/atom) | largest shift of an atom (mÅ) | largest stress that the fit misses (GPa) |
| --- | --- | --- | --- | --- | --- |
| 1 | 78.1 | 78.0 | 0.011 | 143.7 | 0.021 |
| 2 | 89.6 | 89.9 | -0.022 | 71.7 | 0.006 |
| 3 | 108.1 | 108.1 | 0.004 | 53.5 | 0.021 |

To test the k-mesh, strain 1's relaxed cells were calculated again on a 16×8×3 mesh, without relaxing further. Less the offset, the stress came out, in GPa, as:

```
strain 1          3.1872 1.2848 0.5562 1.0117 0.0000 0.0000
strain 1 reversed -3.5549 -1.4811 -1.1285 -1.2300 0.0000 0.0000
```

Divided by the strain's smallest component, 2%, the change in half their difference moves a constant by at most 1.03 GPa.

To test the strain's size, strain 3 was repeated at half of it.

For ε₃ = 1%, ε₆ = 1.5%, the points were:

```
point 1
DAV:  20    -0.401858914480E+03   -0.27393E-06   -0.85950E-06 40336   0.239E-02
   1 F= -.40185891E+03 E0= -.40185891E+03  d E =0.000000E+00
  in kB     -11.63979   -11.99852   -26.25426   -13.74281    -0.00000     0.00000
  largest force 112.2 meV/Å
point 2
DAV:  15    -0.401868002166E+03   -0.64460E-06   -0.33861E-06 32160   0.277E-02
   1 F= -.40186800E+03 E0= -.40186800E+03  d E =0.000000E+00
  in kB     -10.87126   -10.95879   -20.75726   -13.44121    -0.00000     0.00000
  largest force 14.5 meV/Å
point 3
DAV:  20    -0.401867999229E+03   -0.41613E-06   -0.11694E-05 42928   0.217E-02
   1 F= -.40186800E+03 E0= -.40186800E+03  d E =0.000000E+00
  in kB     -11.04068   -11.12547   -20.93551   -13.44328    -0.00000     0.00000
  largest force 12.0 meV/Å
point 4
DAV:   9    -0.401868101722E+03   -0.15700E-06   -0.89616E-06 43512   0.289E-02
   1 F= -.40186810E+03 E0= -.40186810E+03  d E =0.000000E+00
  in kB     -10.67642   -10.75480   -20.51769   -13.42156    -0.00000     0.00000
  largest force 3.5 meV/Å
point 5
DAV:   6    -0.401868105010E+03    0.10635E-06   -0.52779E-06 34992   0.272E-02
   1 F= -.40186811E+03 E0= -.40186811E+03  d E =0.000000E+00
  in kB     -10.93342   -11.03159   -20.76477   -13.41656    -0.00000     0.00000
  largest force 9.9 meV/Å
point 6
DAV:  21    -0.401868101398E+03   -0.16196E-07   -0.43263E-06 30368   0.205E-02
   1 F= -.40186810E+03 E0= -.40186810E+03  d E =0.000000E+00
  in kB     -10.89150   -10.97687   -20.73731   -13.42277    -0.00000     0.00000
  largest force 3.7 meV/Å
point 7
DAV:  14    -0.401868109495E+03   -0.20067E-07   -0.25447E-07 26248   0.563E-03
   1 F= -.40186811E+03 E0= -.40186811E+03  d E =0.000000E+00
  in kB     -10.86893   -10.95808   -20.66312   -13.41461    -0.00000     0.00000
  largest force 3.5 meV/Å
point 8
DAV:  14    -0.401868110433E+03   -0.19070E-07   -0.19088E-07 24328   0.480E-03
   1 F= -.40186811E+03 E0= -.40186811E+03  d E =0.000000E+00
  in kB     -10.86326   -10.95565   -20.67624   -13.41587    -0.00000     0.00000
  largest force 2.8 meV/Å
point 9
DAV:  19    -0.401868110440E+03   -0.16720E-06   -0.52522E-06 30896   0.155E-02
   1 F= -.40186811E+03 E0= -.40186811E+03  d E =0.000000E+00
  in kB     -10.89592   -10.98386   -20.71425   -13.41667    -0.00000     0.00000
  largest force 1.1 meV/Å
point 10
DAV:  14    -0.401868110676E+03    0.70650E-08   -0.11323E-07 26296   0.419E-03
   1 F= -.40186811E+03 E0= -.40186811E+03  d E =0.000000E+00
  in kB     -10.86316   -10.95702   -20.67627   -13.41590    -0.00000     0.00000
  largest force 3.1 meV/Å
```

For ε₃ = −1%, ε₆ = −1.5%, the points were:

```
point 1
DAV:  19    -0.401859002539E+03   -0.71452E-06   -0.75266E-06 33360   0.262E-02
   1 F= -.40185900E+03 E0= -.40185900E+03  d E =0.000000E+00
  in kB      -1.78317    -1.00265    13.59932    14.18052     0.00000    -0.00000
  largest force 115.2 meV/Å
point 2
DAV:  15    -0.401867740904E+03   -0.10513E-05   -0.93027E-06 38448   0.389E-02
   1 F= -.40186774E+03 E0= -.40186774E+03  d E =0.000000E+00
  in kB      -2.14729    -1.71898     8.20412    13.95290     0.00000    -0.00000
  largest force 16.0 meV/Å
point 3
DAV:   9    -0.401867857943E+03   -0.12085E-05   -0.12968E-05 50872   0.294E-02
   1 F= -.40186786E+03 E0= -.40186786E+03  d E =0.000000E+00
  in kB      -2.01654    -1.45434     8.40076    13.94507     0.00000    -0.00000
  largest force 5.0 meV/Å
point 4
DAV:  19    -0.401867856785E+03    0.25270E-06   -0.73663E-06 34048   0.232E-02
   1 F= -.40186786E+03 E0= -.40186786E+03  d E =0.000000E+00
  in kB      -2.30563    -1.74446     8.11376    13.94626     0.00000    -0.00000
  largest force 4.9 meV/Å
point 5
DAV:   8    -0.401867872817E+03   -0.39012E-06   -0.64336E-06 34472   0.365E-02
   1 F= -.40186787E+03 E0= -.40186787E+03  d E =0.000000E+00
  in kB      -2.26640    -1.75784     8.09889    13.93928     0.00000    -0.00000
  largest force 3.2 meV/Å
point 6
DAV:  14    -0.401867877212E+03   -0.36409E-07   -0.27170E-07 24808   0.642E-03
   1 F= -.40186788E+03 E0= -.40186788E+03  d E =0.000000E+00
  in kB      -2.25227    -1.73756     8.15028    13.94026     0.00000    -0.00000
  largest force 2.2 meV/Å
point 7
DAV:  14    -0.401867877294E+03    0.41327E-08   -0.64493E-08 23992   0.270E-03
   1 F= -.40186788E+03 E0= -.40186788E+03  d E =0.000000E+00
  in kB      -2.24931    -1.73465     8.15515    13.94035     0.00000    -0.00000
  largest force 1.7 meV/Å
```

Less the offset, the relaxed stress is 0.441 0.450 1.422 0.000 0.000 1.342 GPa, and the opposite strain's -0.434 -0.485 -1.474 0.000 0.000 -1.394. Half their difference is 0.437 0.468 1.448 0.000 0.000 1.368 GPa. Doubled, that is 0.874 0.935 2.896 0.000 0.000 2.736 GPa, against the whole strain's 0.899 0.955 2.919 0.000 0.000 2.739. The difference has a part of 0.0224 GPa that is common to the three normal stresses, and at most 0.0037 GPa besides. The first is read as noise in the pressure, which any strain would have, and over a normal strain of 2% it is 1.12 GPa in a constant. The second holds noise as well as any curvature, and over the whole strain's smallest component, 2%, it is 0.19 GPa.

### The tensor

A least-squares fit of a tensor with the crystal's symmetry to all these stresses has 3 to spare. It leaves at most 1.03 GPa unexplained in a constant, and a standard deviation of 0.89 GPa. With the atoms relaxed it is, in GPa:

```
   169.0     68.4     43.9      0.0      0.0      0.0
    68.4    194.0     47.5      0.0      0.0      0.0
    43.9     47.5    146.0      0.0      0.0      0.0
     0.0      0.0      0.0     37.7      0.0      0.0
     0.0      0.0      0.0      0.0     43.2      0.0
     0.0      0.0      0.0      0.0      0.0     91.3
```

With the atoms clamped it is:

```
   179.5     68.2     49.6      0.0      0.0      0.0
    68.2    205.6     56.0      0.0      0.0      0.0
    49.6     56.0    198.9      0.0      0.0      0.0
     0.0      0.0      0.0     70.7      0.0      0.0
     0.0      0.0      0.0      0.0     63.0      0.0
     0.0      0.0      0.0      0.0      0.0     93.3
```

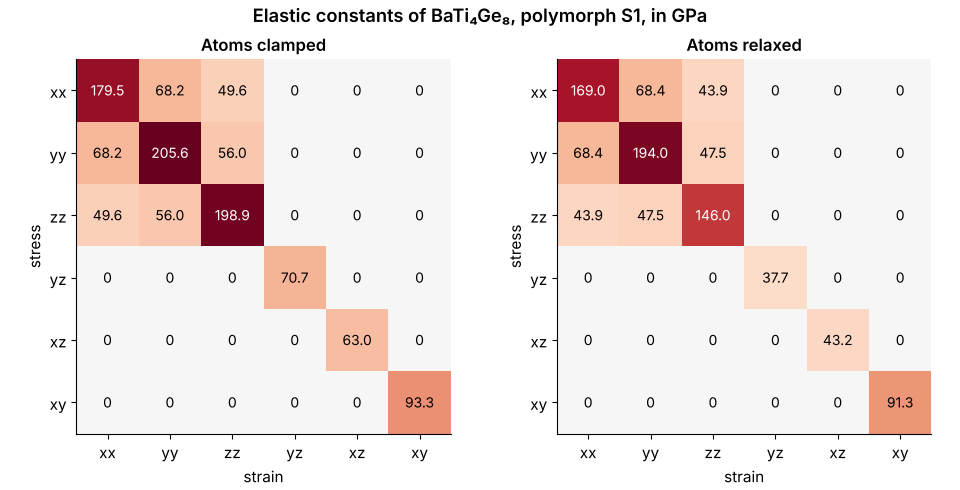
The elastic constants of polymorph S1 in GPa, with the atoms carried along by the strain (left) and after they relax (right). The atoms' own relaxation lowers the six diagonal constants by 2 to 47%.

The error bar of a constant is taken as the root of the summed squares of the fit's scatter, the change with the mesh and the change with the size of the strain, which is √(0.89² + 1.03² + 0.19²) = 1.38 GPa. A constant with an index of 1, 2 or 3 also has the noise in the pressure, which makes √(1.38² + 1.12²) = 1.78 GPa. It covers those alone, as far as the runs here test them. It leaves out the cutoff, the Fourier grids, the limit on forces, the stress left in the unstrained cell, the functional's error and the effect of temperature.

A crystal is mechanically stable if every strain costs energy, which needs all six eigenvalues to be positive in Kelvin's form, where each shear's row and column is multiplied by √2. They are 75.4, 86.3, 110.2, 117.0, 182.6 and 281.9 GPa. It is mechanically stable, since the tensor's least eigenvalue is 75.4 GPa, for a strain in the proportions ε₄ = 1. This tests uniform strains only. The atoms relax within each strained cell's own size and symmetry, so an unstable vibration need not show.

### A polycrystal's moduli

The compliance is the tensor's inverse. In 1/TPa it is:

```
    7.17    -2.18    -1.45     0.00     0.00     0.00
   -2.18     6.26    -1.39     0.00     0.00     0.00
   -1.45    -1.39     7.74     0.00     0.00     0.00
    0.00     0.00     0.00    26.53     0.00     0.00
    0.00     0.00     0.00     0.00    23.17     0.00
    0.00     0.00     0.00     0.00     0.00    10.95
```

Voigt's bound gives every grain the same strain. With A = C₁₁ + C₂₂ + C₃₃ = 509.0, B = C₁₂ + C₁₃ + C₂₃ = 159.9 and D = C₄₄ + C₅₅ + C₆₆ = 172.2 GPa, the bulk modulus is (A + 2B)/9 = 92.1 GPa and the shear modulus (A − B + 3D)/15 = 57.7 GPa. Reuss's bound gives every grain the same stress. The same sums of the compliance are A′ = 21.17, B′ = -5.01 and D′ = 60.65 per TPa, so the bulk modulus is 1/(A′ + 2B′) = 89.7 GPa and the shear modulus 15/(4A′ − 4B′ + 3D′) = 52.3 GPa.

Hill's means of the two bounds are K = 90.9 GPa and G = 55.0 GPa. Young's modulus is then 9KG/(3K + G) = 137.3 GPa, and Poisson's ratio (3K − 2G)/(6K + 2G) = 0.248. The universal index of anisotropy comes from the ratios of the bounds, as 5 × 57.704/52.319 + 92.090/89.664 − 6 = 0.54, where an isotropic solid has 0.

Pugh's ratio K/G is 1.65. The larger it is, the more easily the crystal shears for its resistance to compression.

### How it depends on direction

Written with four indices, C_ijkl is the entry of Voigt's matrix, and S_ijkl is that of the compliance above, halved for each of its two pairs of indices that is a shear. Along a unit vector n, Young's modulus is 1/(S_ijkl n_i n_j n_k n_l), and the linear compressibility, by which a pressure shortens that direction, is S_ijkk n_i n_j. The shear modulus and Poisson's ratio also depend on a second direction at right angles, so the table has their ranges. The squares of the three sound speeds are the eigenvalues of C_ijkl n_j n_l over the density. The directions are those of the conventional cell.

| direction | Young's modulus (GPa) | linear compressibility (1/TPa) | shear modulus (GPa) | Poisson's ratio | sound speeds (km/s) |
| --- | --- | --- | --- | --- | --- |
| [1 0 0] | 139.4 | 3.55 | 43.2 to 91.3 | 0.20 to 0.30 | 2.62, 3.81, 5.18 |
| [0 1 0] | 159.7 | 2.70 | 37.7 to 91.3 | 0.22 to 0.35 | 2.45, 3.81, 5.55 |
| [0 0 1] | 129.2 | 4.90 | 37.7 to 43.2 | 0.18 to 0.19 | 2.45, 2.62, 4.82 |
| [1 1 0] | 170.2 | 3.38 | 41.9 to 64.9 | 0.18 to 0.24 | 2.58, 3.22, 5.64 |
| [1 0 1] | 126.3 | 4.85 | 38.6 to 44.7 | 0.18 to 0.21 | 2.51, 2.68, 4.80 |
| [0 1 1] | 127.8 | 4.88 | 38.3 to 43.4 | 0.19 | 2.48, 2.63, 4.81 |
| [1 1 1] | 125.2 | 4.83 | 39.0 to 45.1 | 0.17 to 0.22 | 2.52, 2.70, 4.79 |

Over all directions, given as Cartesian unit vectors, Young's modulus runs from 105.3 GPa along (0.00, 0.65, 0.76) to 200.9 GPa along (-0.66, 0.75, 0.00), and the linear compressibility runs from 2.70 per TPa along (0.00, 1.00, 0.00) to 4.90 per TPa along (0.00, 0.00, 1.00). The shear modulus runs from 37.7 to 91.3 GPa, and Poisson's ratio from 0.08 to 0.45.

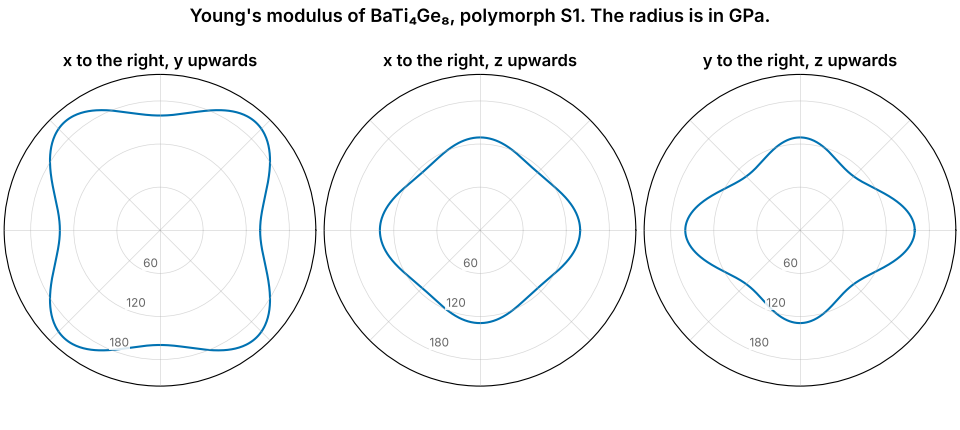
Young's modulus of polymorph S1 along each direction in the three Cartesian planes. An isotropic solid would give three equal circles. Over all directions, in these planes or not, it runs from 105.3 to 200.9 GPa.

### Sound and the Debye temperature

With the standard atomic masses, the cell's 1819.67 u in 480.31 Å³ make a density ρ of 6.291 g/cm³. In a polycrystal the longitudinal speed is √((K + 4G/3)/ρ) = 5.109 km/s and the transverse √(G/ρ) = 2.957 km/s. With these as v_l and v_t, Debye's mean speed is v = [(2/v_t³ + 1/v_l³)/3]^(−1/3) = 3.282 km/s. Averaging the single crystal's own 1/v³ over directions gives 3.241 km/s instead. With 26 atoms in the cell, Debye's wave number is k_D = (6π² N/V)^(1/3) = 1.4745 per Å, and the Debye temperature is ħ k_D v/k_B = 370 K. It governs the lattice's heat capacity at low temperatures, and ignores the optical branches.

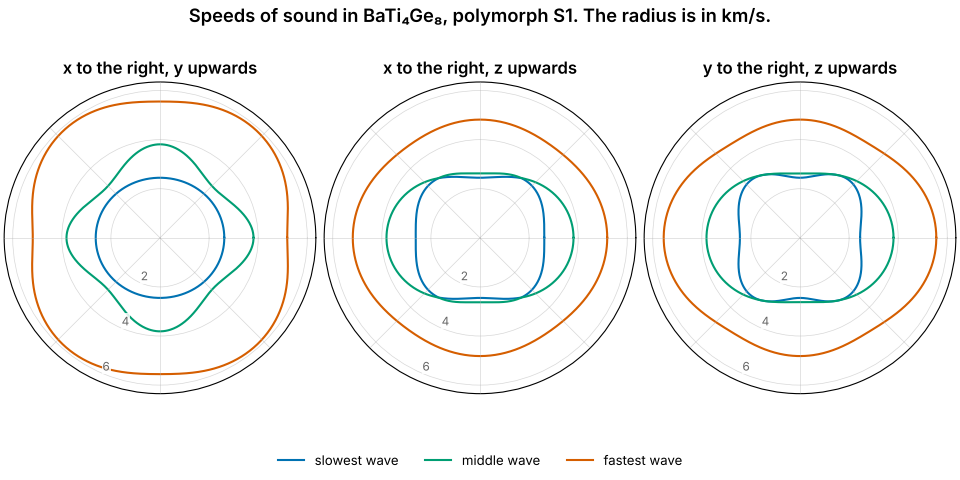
The phase speeds of the three sound waves of polymorph S1 along each direction in the three Cartesian planes. In these planes the slowest falls to 2.45 km/s, and the fastest reaches 5.88 km/s.

For error bars, the working above was repeated on 1,000 tensors. In each, every independent constant was shifted by a Gaussian draw with a standard deviation of 1.38 GPa. The noise in the pressure, 1.12 GPa, was drawn once for all the constants whose indices are both at most 3, and separately for each that has one such index. Half the range that holds the middle 68% of the results gives K = 90.9 ± 1.3 GPa, G = 55.0 ± 0.6 GPa, a Young's modulus of 137.3 ± 1.3 GPa, a Poisson's ratio of 0.248 ± 0.004, a longitudinal speed of 5.11 ± 0.02 km/s, a transverse speed of 2.96 ± 0.02 km/s and a Debye temperature of 370 ± 2 K. These leave out the uncertainty of Hill's mean itself, which the bounds put within ±1.2 GPa for K and ±2.7 GPa for G.

### Films

A film that is held to a substrate has an equal strain e in its plane and no stress on its faces. Its energy per volume is M e², where M is the plane's biaxial modulus, and its strain along the normal is proportional to e. The tensor gives these for the low-index planes:

| plane | biaxial modulus (GPa) | normal strain over e | energy at a misfit of 2% (meV/atom) |
| --- | --- | --- | --- |
| (1 0 0) | 180.2 | -0.66 | 8.3 |
| (0 1 0) | 166.7 | -0.60 | 7.7 |
| (0 0 1) | 221.3 | -0.63 | 10.2 |
| (1 1 0) | 189.9 | -0.46 | 8.8 |
| (1 0 1) | 178.8 | -0.69 | 8.2 |
| (0 1 1) | 165.9 | -0.61 | 7.7 |
| (1 1 1) | 189.0 | -0.47 | 8.7 |

### How far to trust it

These are the constants of a perfect crystal at 0 K without vibrations. Warming usually softens a crystal, and pores soften a polycrystal much more. No error bar here covers the functional's own error.
